# The search for the structures of CeV3SbF20

The nominal charges in CeV3SbF20 are Ce +3, V +4, Sb +5 and F -1. A search relaxed 29998 starts, in cells of up to 50 atoms, and found 3496 distinct states, numbered from the lowest. These energies come from a learned interatomic potential, not from DFT, and are for static structures at zero pressure. They are in meV per atom above the lowest state. A structure is given by its space group, its conventional cell in Å and degrees, and one atom of each site, with its Wyckoff position and fractional coordinates. Wave vectors and meshes refer to the primitive cell that was calculated, which isn't always the one printed. An atom's neighbours are those within 1.2 times the distance of its nearest, with each distance scaled by the two atoms' covalent radii, and any within the sum of those radii.

## The course of the search

Of the states, 6 lie within 5 meV/atom of the lowest, 42 within 10, 517 within 25, 2064 within 50 and 3048 within 100. After the first search, 3 more lineages each began from starts of their own, and then all were merged. Before the merger the first search ended at +5.3 meV/atom, and the others at 0.0, +12.4 and +3.5. No start reached the lowest state directly: it came from changing or reordering another, so a lower state may well exist. Within 50 meV/atom of it, starts reached 2053 states, 1473 of them only once and 182 twice. By the Chao1 estimate about 5924 more in that range were missed.

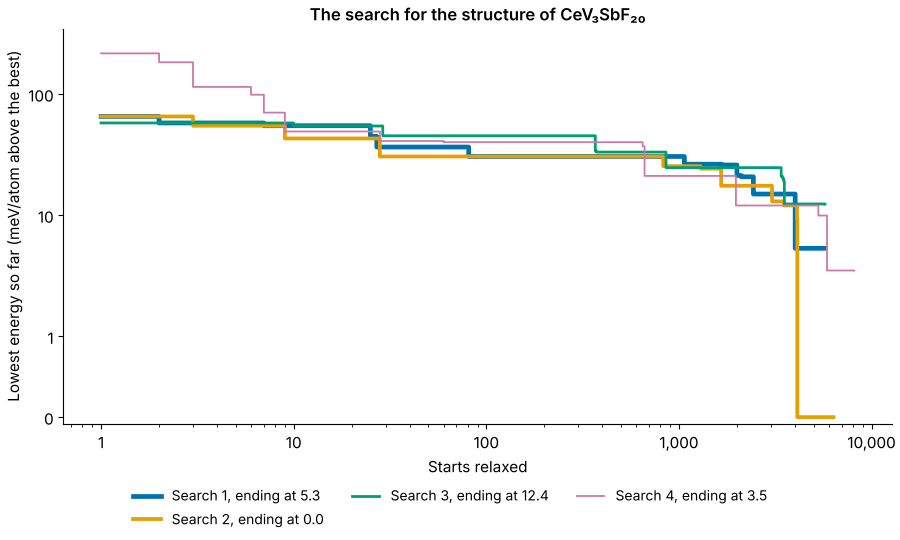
The lowest energy against the number of starts in 4 independent searches, which ended at 5.3, 0.0, 12.4 and 3.5 meV/atom above the lowest state. They were then merged, and 3,960 more starts, not shown, found nothing lower. The energy axis is linear up to 1 meV/atom and logarithmic above.

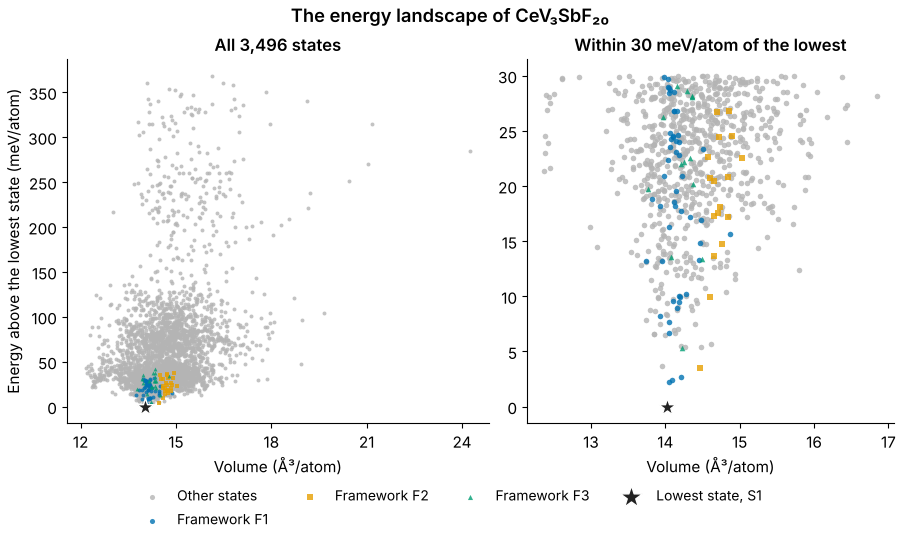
The energy and volume of the 3,496 states that the search relaxed fully, of which 841 lie within 30 meV/atom of the lowest. The lowest, S1, has space group P1 and 14.02 Å³/atom. Only the lower starts were followed to the end, so high states are under-counted. A framework's colour marks any state that loosely matches its geometry, in a cell of any size.

## The low-lying structures

S1, with 25 atoms in the cell that was calculated:
P1; a 5.713, b 7.646, c 9.053, α 72.8, β 80.8, γ 68.4
Ce 0.121 0.863 0.065
V 0.445 0.090 0.293
V 0.798 0.429 0.209
V 0.490 0.251 0.849
Sb 0.039 0.717 0.674
F 0.712 0.522 0.366
F 0.912 0.264 0.091
F 0.951 0.972 0.553
F 0.911 0.626 0.548
F 0.798 0.061 0.900
F 0.422 0.230 0.081
F 0.599 0.430 0.849
F 0.190 0.776 0.821
F 0.355 0.645 0.574
F 0.114 0.264 0.318
F 0.512 0.600 0.106
F 0.747 0.762 0.801
F 0.308 0.927 0.247
F 0.589 0.267 0.314
F 0.516 0.232 0.663
F 0.150 0.451 0.814
F 0.327 0.064 0.911
F 0.461 0.982 0.484
F 0.976 0.595 0.107
F 0.764 0.932 0.237
Ce has 7 F at 2.29–2.43 Å; V has 6 F at 1.68–2.05 Å; Sb has 6 F at 1.85–1.98 Å.
Volume 14.02 Å³/atom. Energy 0.0 meV/atom.
By those neighbours, no two Ce share an anion; the V polyhedra share corners with one another and form chains; no two Sb share an anion. All the bonds between cations and anions together form sheets.

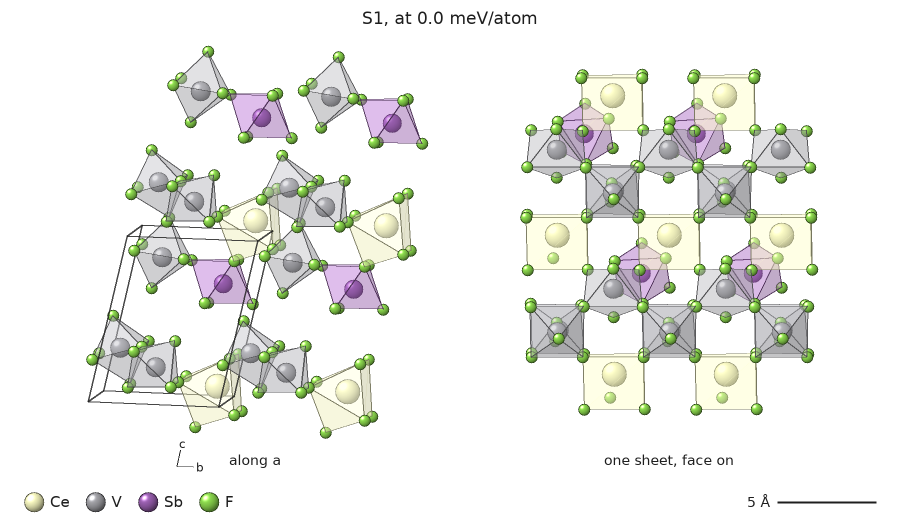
S1, at 0.0 meV/atom, seen along a (left) and as one sheet, face on (right), with its conventional cell outlined. Polyhedra are drawn round Ce, V and Sb.

S2, with 50 atoms in the cell that was calculated:
P1; a 5.520, b 9.754, c 13.402, α 83.3, β 83.1, γ 80.3
Ce 0.421 0.621 0.469
Ce 0.933 0.109 0.964
V 0.372 0.094 0.192
V 0.879 0.906 0.337
V 0.000 0.306 0.521
V 0.860 0.582 0.697
V 0.375 0.395 0.839
V 0.492 0.798 0.027
Sb 0.225 0.973 0.680
Sb 0.742 0.482 0.190
F 0.706 0.768 0.403
F 0.083 0.040 0.266
F 0.233 0.806 0.762
F 0.417 0.886 0.573
F 0.284 0.933 0.954
F 0.432 0.914 0.144
F 0.750 0.232 0.574
F 0.011 0.067 0.785
F 0.945 0.954 0.624
F 0.558 0.014 0.297
F 0.167 0.798 0.379
F 0.487 0.021 0.734
F 0.060 0.650 0.585
F 0.824 0.010 0.434
F 0.111 0.226 0.415
F 0.213 0.155 0.601
F 0.269 0.411 0.493
F 0.299 0.254 0.231
F 0.899 0.843 0.221
F 0.594 0.602 0.619
F 0.118 0.294 0.879
F 0.669 0.490 0.801
F 0.751 0.313 0.269
F 0.952 0.408 0.083
F 0.798 0.455 0.459
F 0.956 0.405 0.646
F 0.245 0.726 0.085
F 0.513 0.571 0.293
F 0.474 0.459 0.126
F 0.138 0.538 0.769
F 0.586 0.251 0.905
F 0.992 0.535 0.249
F 0.660 0.131 0.113
F 0.310 0.499 0.936
F 0.610 0.705 0.927
F 0.714 0.668 0.113
F 0.747 0.911 0.991
F 0.768 0.740 0.738
F 0.444 0.331 0.722
F 0.196 0.143 0.078
Ce has 7 F at 2.31–2.45 Å; V has 6 F at 1.67–2.01 Å; Sb has 6 F at 1.84–1.97 Å.
Volume 14.05 Å³/atom. Energy +2.2 meV/atom.
By those neighbours, no two Ce share an anion; the V polyhedra share corners with one another and form chains; no two Sb share an anion. All the bonds between cations and anions together form sheets.

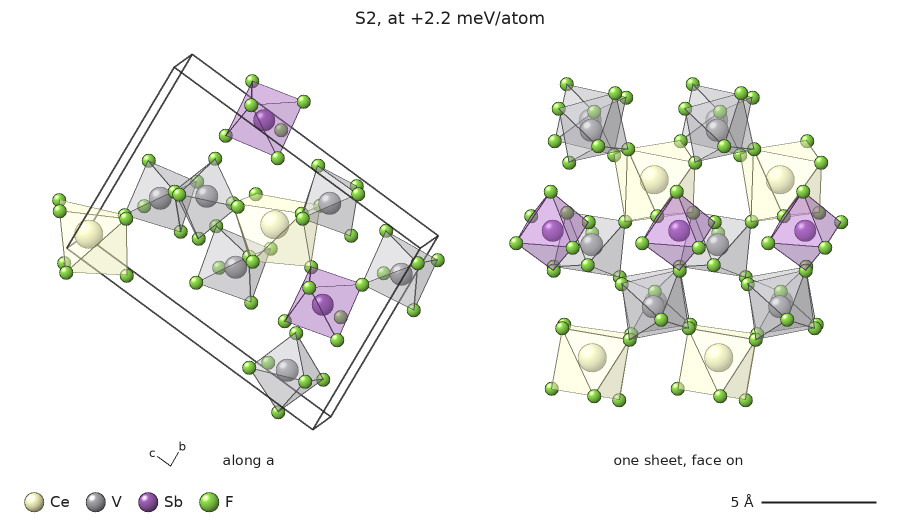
S2, at +2.2 meV/atom, seen along a (left) and as one sheet, face on (right), with its conventional cell outlined. Polyhedra are drawn round Ce, V and Sb.

S3, with 50 atoms in the cell that was calculated:
P1; a 5.521, b 8.695, c 15.323, α 75.3, β 85.8, γ 82.4
Ce 0.533 0.510 0.572
Ce 0.042 0.011 0.072
V 0.504 0.340 0.945
V 0.010 0.463 0.779
V 0.594 0.944 0.887
V 0.990 0.840 0.447
V 0.505 0.962 0.280
V 0.099 0.443 0.386
Sb 0.434 0.024 0.644
Sb 0.932 0.523 0.144
F 0.834 0.491 0.676
F 0.690 0.454 0.848
F 0.466 0.060 0.520
F 0.317 0.827 0.661
F 0.351 0.494 0.319
F 0.526 0.179 0.880
F 0.850 0.991 0.822
F 0.568 0.222 0.637
F 0.746 0.919 0.664
F 0.214 0.429 0.885
F 0.723 0.742 0.506
F 0.128 0.141 0.641
F 0.194 0.696 0.530
F 0.977 0.660 0.782
F 0.579 0.747 0.897
F 0.404 0.001 0.775
F 0.290 0.948 0.956
F 0.490 0.478 0.005
F 0.031 0.257 0.808
F 0.296 0.471 0.707
F 0.455 0.159 0.281
F 0.578 0.756 0.307
F 0.968 0.562 0.020
F 0.822 0.324 0.159
F 0.758 0.918 0.993
F 0.043 0.679 0.382
F 0.276 0.408 0.490
F 0.057 0.724 0.138
F 0.247 0.423 0.163
F 0.272 0.921 0.383
F 0.714 0.993 0.178
F 0.623 0.635 0.141
F 0.322 0.204 0.032
F 0.250 0.967 0.206
F 0.078 0.246 0.394
F 0.903 0.499 0.276
F 0.804 0.450 0.460
F 0.964 0.982 0.505
F 0.792 0.959 0.353
F 0.796 0.232 0.995
Ce has 7 F at 2.30–2.44 Å; V has 6 F at 1.68–2.02 Å; Sb has 6 F at 1.85–1.97 Å.
Volume 14.09 Å³/atom. Energy +2.4 meV/atom.
By those neighbours, no two Ce share an anion; the V polyhedra share corners with one another and form chains; no two Sb share an anion. All the bonds between cations and anions together form sheets.

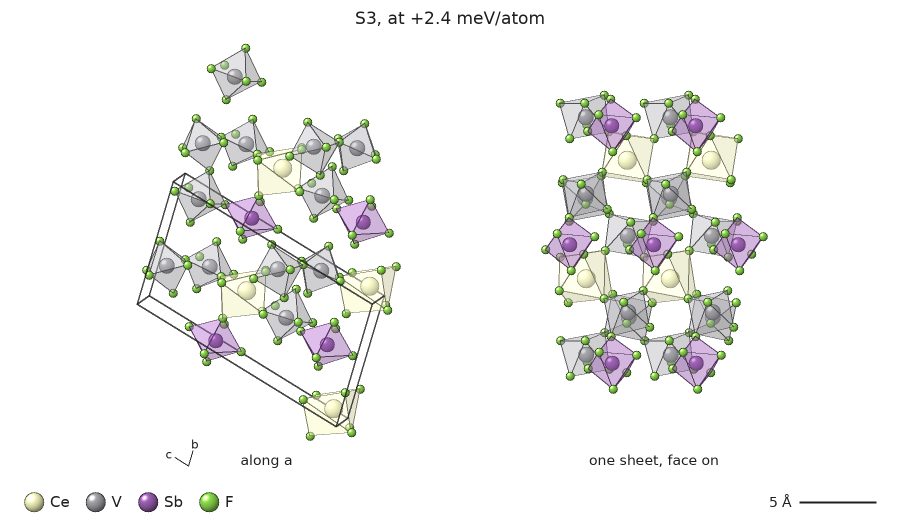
S3, at +2.4 meV/atom, seen along a (left) and as one sheet, face on (right), with its conventional cell outlined. Polyhedra are drawn round Ce, V and Sb.

S4, with 50 atoms in the cell that was calculated:
P1; a 5.596, b 8.762, c 15.227, α 74.1, β 85.4, γ 81.9
Ce 0.542 0.506 0.571
Ce 0.049 0.006 0.071
V 0.502 0.341 0.948
V 0.013 0.455 0.780
V 0.603 0.951 0.883
V 0.992 0.842 0.449
V 0.509 0.954 0.281
V 0.105 0.452 0.382
Sb 0.421 0.027 0.643
Sb 0.919 0.527 0.144
F 0.830 0.467 0.681
F 0.702 0.452 0.854
F 0.454 0.056 0.518
F 0.281 0.840 0.666
F 0.342 0.510 0.310
F 0.532 0.184 0.882
F 0.843 0.007 0.811
F 0.573 0.218 0.631
F 0.721 0.909 0.665
F 0.228 0.440 0.881
F 0.744 0.733 0.515
F 0.129 0.159 0.637
F 0.216 0.703 0.528
F 0.973 0.654 0.774
F 0.596 0.754 0.892
F 0.397 0.012 0.775
F 0.312 0.946 0.958
F 0.480 0.480 0.006
F 0.042 0.249 0.823
F 0.289 0.459 0.704
F 0.456 0.154 0.272
F 0.570 0.749 0.323
F 0.953 0.557 0.018
F 0.788 0.336 0.166
F 0.782 0.919 0.985
F 0.043 0.685 0.383
F 0.292 0.415 0.483
F 0.064 0.719 0.132
F 0.224 0.414 0.164
F 0.251 0.935 0.377
F 0.740 0.971 0.185
F 0.623 0.653 0.138
F 0.307 0.208 0.031
F 0.277 0.952 0.201
F 0.094 0.255 0.391
F 0.896 0.511 0.276
F 0.820 0.450 0.460
F 0.962 0.982 0.507
F 0.775 0.958 0.360
F 0.779 0.226 0.006
Ce has 7 F at 2.29–2.43 Å; V has 6 F at 1.68–2.02 Å; Sb has 6 F at 1.85–1.97 Å.
Volume 14.21 Å³/atom. Energy +2.6 meV/atom.
By those neighbours, no two Ce share an anion; the V polyhedra share corners with one another and form chains; no two Sb share an anion. All the bonds between cations and anions together form sheets.

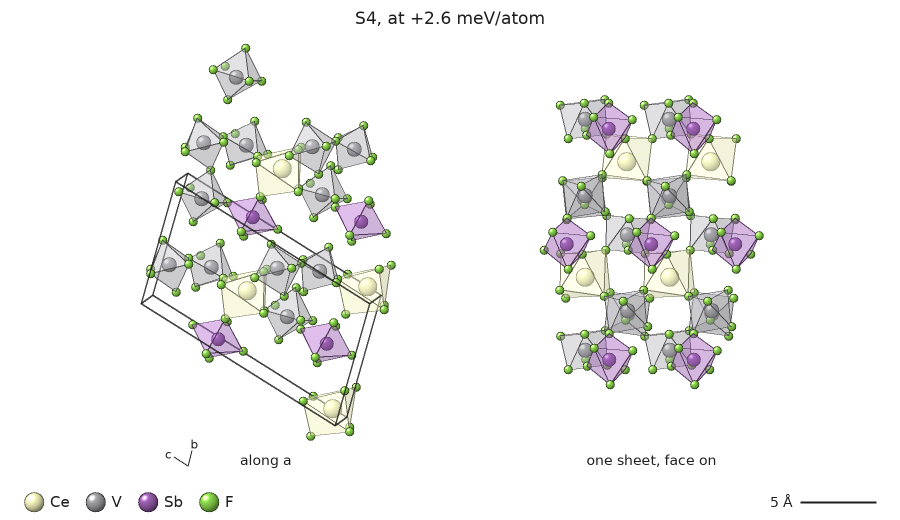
S4, at +2.6 meV/atom, seen along a (left) and as one sheet, face on (right), with its conventional cell outlined. Polyhedra are drawn round Ce, V and Sb.

S5, with 50 atoms in the cell that was calculated:
P-1; a 6.687, b 9.895, c 11.174, α 82.6, β 90.0, γ 80.7
Ce 2i 0.253 0.489 0.259
V 2i 0.716 0.696 0.250
V 2i 0.811 0.326 0.422
V 2i 0.196 0.681 0.899
Sb 2i 0.444 0.064 0.201
F 2i 0.322 0.042 0.059
F 2i 0.733 0.030 0.709
F 2i 0.258 0.605 0.055
F 2i 0.786 0.426 0.549
F 2i 0.793 0.511 0.316
F 2i 0.555 0.333 0.736
F 2i 0.712 0.759 0.787
F 2i 0.432 0.584 0.853
F 2i 0.021 0.564 0.879
F 2i 0.080 0.345 0.404
F 2i 0.533 0.366 0.392
F 2i 0.164 0.829 0.497
F 2i 0.973 0.185 0.065
F 2i 0.619 0.168 0.102
F 2i 0.408 0.920 0.664
F 2i 0.997 0.692 0.238
F 2i 0.364 0.100 0.816
F 2i 0.702 0.676 0.099
F 2i 0.294 0.239 0.614
F 2i 0.844 0.255 0.270
Ce has 9 F at 2.35–2.56 Å; V has 6 F at 1.67–2.09 Å; Sb has 6 F at 1.84–1.93 Å.
Volume 14.47 Å³/atom. Energy +3.5 meV/atom.
By those neighbours, no two Ce share an anion; the V polyhedra share corners with one another and form isolated groups; no two Sb share an anion. All the bonds between cations and anions together form a three-dimensional network.

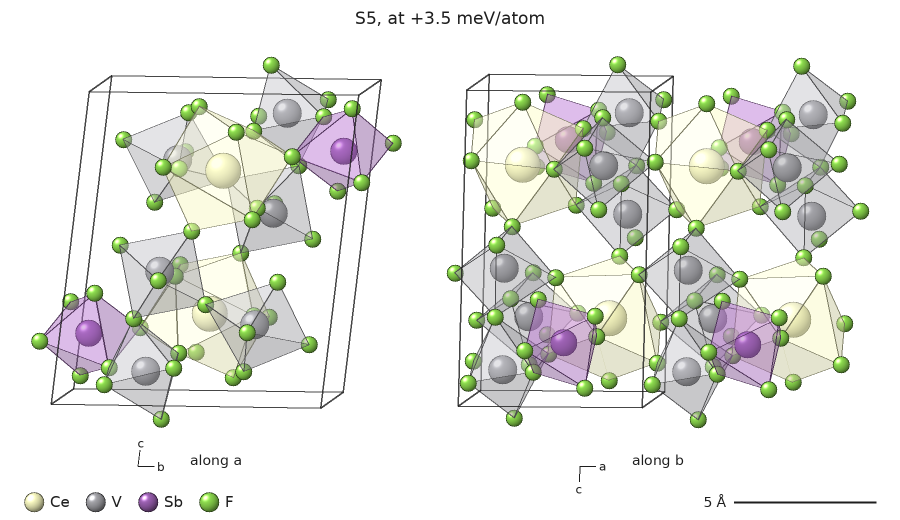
S5, at +3.5 meV/atom, seen along a (left) and along b (right), with its conventional cell outlined. Polyhedra are drawn round Ce, V and Sb.

S6, with 50 atoms in the cell that was calculated:
Pc; a 8.655, b 5.337, c 15.656, α 90.0, β 105.3, γ 90.0
Ce 2a 0.056 0.254 0.578
V 2a 0.271 0.233 0.946
V 2a 0.242 0.736 0.779
V 2a 0.827 0.249 0.890
Sb 2a 0.690 0.388 0.650
F 2a 0.174 0.924 0.675
F 2a 0.058 0.748 0.801
F 2a 0.600 0.331 0.531
F 2a 0.592 0.691 0.656
F 2a 0.903 0.448 0.451
F 2a 0.053 0.248 0.882
F 2a 0.804 0.978 0.829
F 2a 0.836 0.117 0.653
F 2a 0.537 0.199 0.684
F 2a 0.303 0.528 0.889
F 2a 0.211 0.055 0.498
F 2a 0.866 0.558 0.623
F 2a 0.219 0.573 0.533
F 2a 0.293 0.047 0.847
F 2a 0.640 0.327 0.896
F 2a 0.796 0.433 0.775
F 2a 0.465 0.180 0.997
F 2a 0.191 0.445 0.711
F 2a 0.442 0.724 0.783
F 2a 0.892 0.074 0.995
Ce has 8 F at 2.31–2.60 Å; V has 6 F at 1.68–2.00 Å; Sb has 6 F at 1.84–1.94 Å.
Volume 13.95 Å³/atom. Energy +3.6 meV/atom.
By those neighbours, no two Ce share an anion; the V polyhedra share corners with one another and form chains; no two Sb share an anion. All the bonds between cations and anions together form sheets.

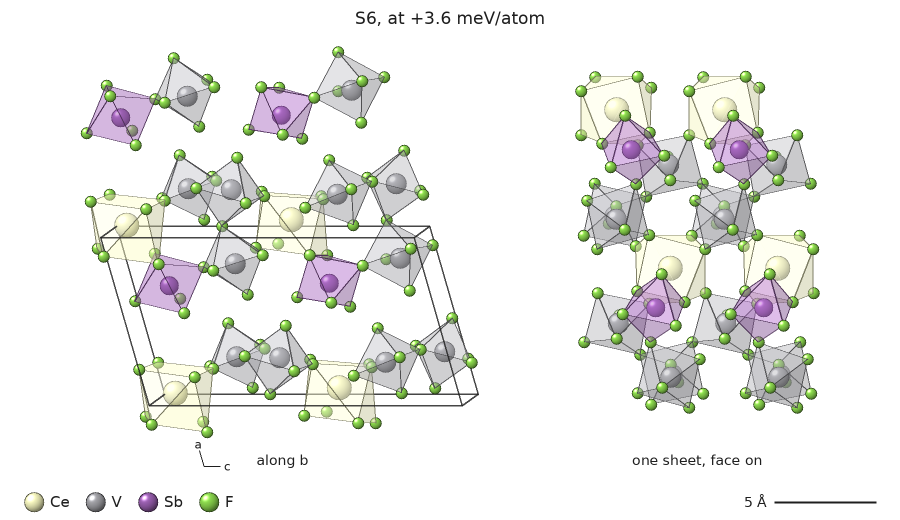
S6, at +3.6 meV/atom, seen along b (left) and as one sheet, face on (right), with its conventional cell outlined. Polyhedra are drawn round Ce, V and Sb.

S7, with 50 atoms in the cell that was calculated:
P1; a 8.060, b 8.329, c 11.073, α 82.3, β 78.7, γ 78.6
Ce 0.928 0.573 0.538
Ce 0.298 0.671 0.936
V 0.880 0.507 0.167
V 0.830 0.645 0.848
V 0.499 0.880 0.461
V 0.427 0.465 0.613
V 0.399 0.553 0.288
V 0.847 0.960 0.053
Sb 0.012 0.066 0.516
Sb 0.407 0.149 0.987
F 0.016 0.845 0.490
F 0.009 0.012 0.683
F 0.777 0.130 0.530
F 0.045 0.282 0.533
F 0.193 0.521 0.613
F 0.923 0.301 0.168
F 0.660 0.469 0.595
F 0.906 0.505 0.329
F 0.886 0.465 0.750
F 0.819 0.761 0.692
F 0.466 0.449 0.440
F 0.177 0.604 0.364
F 0.068 0.640 0.856
F 0.855 0.002 0.197
F 0.261 0.004 0.496
F 0.413 0.699 0.566
F 0.441 0.749 0.336
F 0.048 0.118 0.348
F 0.717 0.761 0.440
F 0.885 0.128 0.951
F 0.404 0.923 0.979
F 0.268 0.139 0.139
F 0.226 0.222 0.902
F 0.421 0.373 0.003
F 0.301 0.837 0.793
F 0.425 0.262 0.641
F 0.101 0.540 0.097
F 0.395 0.504 0.777
F 0.376 0.367 0.255
F 0.362 0.661 0.135
F 0.829 0.514 0.006
F 0.585 0.646 0.887
F 0.639 0.507 0.224
F 0.529 0.950 0.592
F 0.598 0.069 0.078
F 0.810 0.736 0.150
F 0.789 0.852 0.933
F 0.573 0.153 0.846
F 0.078 0.863 0.020
F 0.537 0.022 0.339
Ce has 9 F at 1.96–2.55 Å; V has 6 F at 1.68–2.07 Å; Sb has 6 F at 1.84–1.97 Å.
Volume 14.22 Å³/atom. Energy +5.3 meV/atom.
By those neighbours, no two Ce share an anion; the V polyhedra share corners with one another and form isolated groups; no two Sb share an anion. All the bonds between cations and anions together form a three-dimensional network.

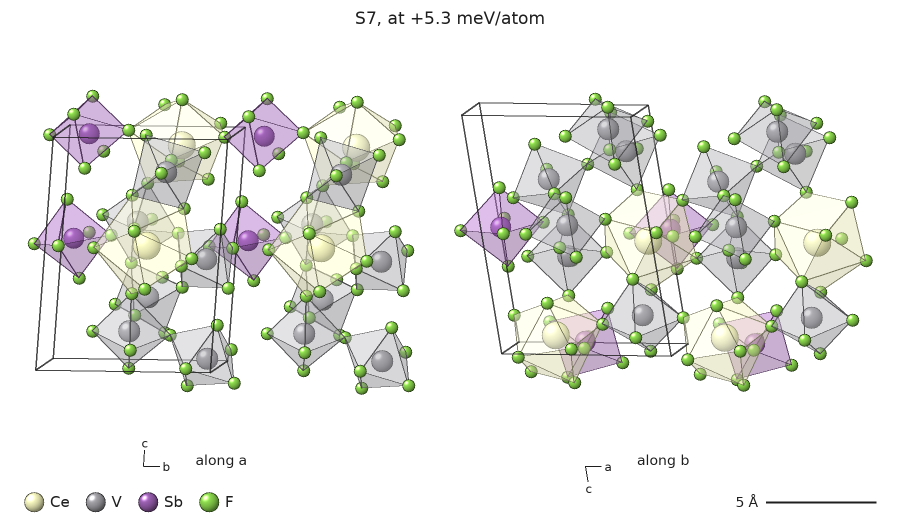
S7, at +5.3 meV/atom, seen along a (left) and along b (right), with its conventional cell outlined. Polyhedra are drawn round Ce, V and Sb.

S8, with 50 atoms in the cell that was calculated:
P1; a 5.382, b 10.482, c 13.308, α 78.9, β 82.6, γ 81.0
Ce 0.479 0.585 0.425
Ce 0.948 0.123 0.955
V 0.378 0.083 0.194
V 0.894 0.887 0.333
V 0.035 0.291 0.517
V 0.918 0.568 0.660
V 0.413 0.405 0.829
V 0.524 0.824 0.028
Sb 0.921 0.006 0.716
Sb 0.782 0.496 0.176
F 0.632 0.784 0.359
F 0.169 0.997 0.303
F 0.025 0.862 0.813
F 0.157 0.957 0.613
F 0.318 0.965 0.963
F 0.457 0.918 0.153
F 0.841 0.170 0.622
F 0.695 0.077 0.823
F 0.646 0.951 0.677
F 0.652 0.035 0.276
F 0.124 0.741 0.381
F 0.136 0.100 0.772
F 0.610 0.535 0.738
F 0.830 0.940 0.449
F 0.301 0.223 0.576
F 0.027 0.202 0.423
F 0.200 0.423 0.437
F 0.314 0.230 0.233
F 0.961 0.862 0.207
F 0.088 0.492 0.777
F 0.238 0.276 0.912
F 0.228 0.584 0.581
F 0.786 0.327 0.249
F 0.112 0.474 0.120
F 0.717 0.386 0.483
F 0.959 0.398 0.630
F 0.284 0.740 0.087
F 0.455 0.543 0.247
F 0.649 0.459 0.066
F 0.750 0.620 0.542
F 0.711 0.318 0.881
F 0.874 0.554 0.293
F 0.595 0.144 0.079
F 0.350 0.516 0.911
F 0.619 0.758 0.919
F 0.753 0.680 0.111
F 0.800 0.916 0.007
F 0.898 0.721 0.685
F 0.452 0.329 0.723
F 0.112 0.120 0.111
Ce has 8 F at 2.32–2.60 Å; V has 6 F at 1.68–2.06 Å; Sb has 6 F at 1.84–1.95 Å.
Volume 14.48 Å³/atom. Energy +5.4 meV/atom.
By those neighbours, no two Ce share an anion; the V polyhedra share corners with one another and form chains; no two Sb share an anion. All the bonds between cations and anions together form sheets.

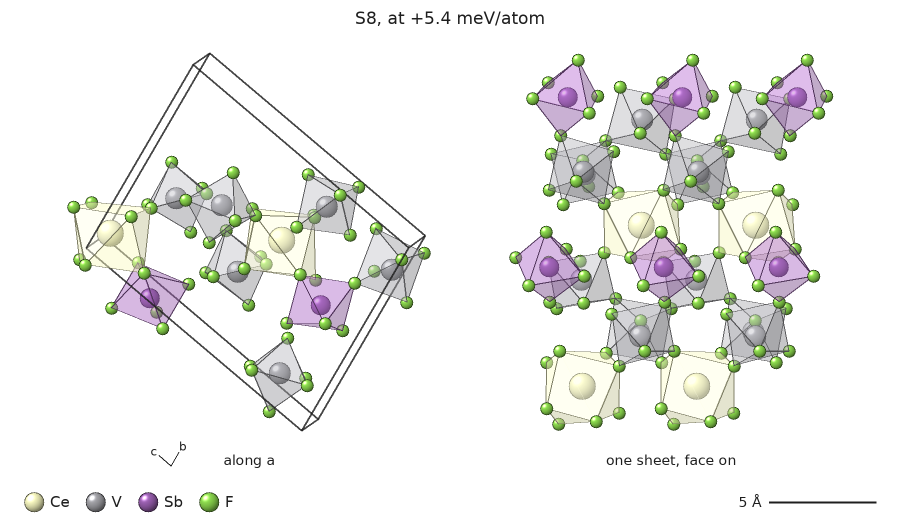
S8, at +5.4 meV/atom, seen along a (left) and as one sheet, face on (right), with its conventional cell outlined. Polyhedra are drawn round Ce, V and Sb.

S9, with 50 atoms in the cell that was calculated:
P1; a 8.182, b 8.706, c 11.272, α 96.7, β 109.7, γ 104.6
Ce 0.138 0.078 0.519
Ce 0.117 0.062 0.020
V 0.881 0.278 0.726
V 0.552 0.230 0.383
V 0.764 0.823 0.643
V 0.900 0.298 0.231
V 0.544 0.227 0.891
V 0.825 0.856 0.170
Sb 0.280 0.662 0.607
Sb 0.305 0.654 0.089
F 0.539 0.423 0.400
F 0.637 0.067 0.384
F 0.057 0.544 0.032
F 0.377 0.480 0.146
F 0.970 0.893 0.604
F 0.752 0.053 0.677
F 0.625 0.815 0.489
F 0.262 0.850 0.533
F 0.325 0.578 0.467
F 0.723 0.300 0.074
F 0.371 0.144 0.442
F 0.319 0.748 0.250
F 0.048 0.250 0.379
F 0.714 0.297 0.570
F 0.774 0.631 0.650
F 0.545 0.773 0.690
F 0.925 0.896 0.819
F 0.013 0.497 0.267
F 0.386 0.156 0.213
F 0.038 0.244 0.140
F 0.542 0.424 0.910
F 0.617 0.057 0.891
F 0.029 0.567 0.526
F 0.316 0.485 0.677
F 0.815 0.884 0.010
F 0.780 0.065 0.186
F 0.560 0.791 0.143
F 0.242 0.840 0.031
F 0.324 0.594 0.934
F 0.741 0.320 0.312
F 0.371 0.155 0.723
F 0.267 0.778 0.750
F 0.031 0.232 0.876
F 0.362 0.146 0.951
F 0.800 0.656 0.144
F 0.884 0.892 0.348
F 0.067 0.953 0.213
F 0.997 0.477 0.764
F 0.725 0.305 0.811
F 0.019 0.223 0.635
Ce has 7 or 8 F at 2.31–2.58 Å; V has 6 F at 1.67–2.03 Å; Sb has 6 F at 1.84–1.97 Å.
Volume 14.26 Å³/atom. Energy +5.4 meV/atom.
By those neighbours, no two Ce share an anion; the V polyhedra share corners with one another and form chains; no two Sb share an anion. All the bonds between cations and anions together form sheets.

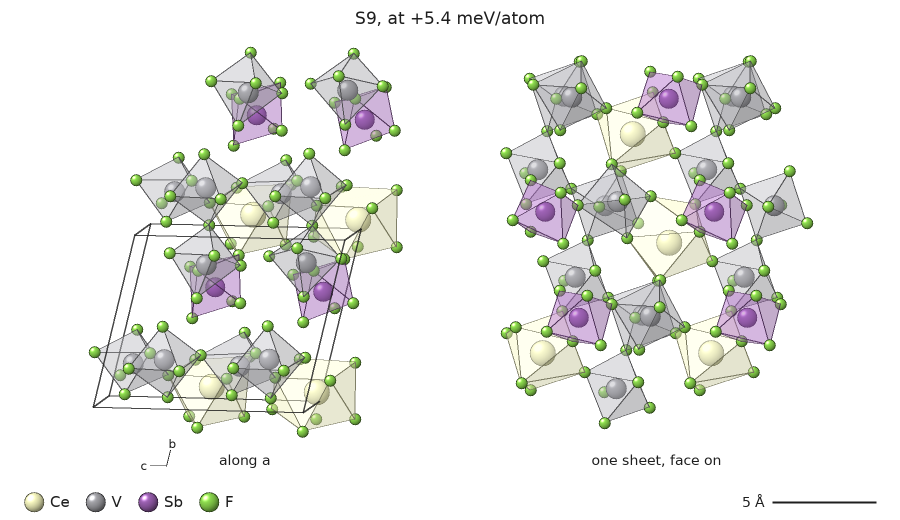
S9, at +5.4 meV/atom, seen along a (left) and as one sheet, face on (right), with its conventional cell outlined. Polyhedra are drawn round Ce, V and Sb.

S10, with 50 atoms in the cell that was calculated:
P1; a 7.598, b 9.117, c 11.163, α 76.1, β 72.4, γ 79.4
Ce 0.389 0.074 0.479
Ce 0.910 0.050 0.980
V 0.848 0.282 0.266
V 0.827 0.210 0.612
V 0.897 0.848 0.355
V 0.327 0.292 0.768
V 0.346 0.203 0.108
V 0.342 0.862 0.825
Sb 0.347 0.664 0.387
Sb 0.782 0.654 0.903
F 0.911 0.366 0.622
F 0.690 0.098 0.577
F 0.965 0.518 0.962
F 0.712 0.521 0.829
F 0.646 0.912 0.399
F 0.934 0.076 0.317
F 0.919 0.855 0.500
F 0.301 0.834 0.472
F 0.143 0.590 0.511
F 0.103 0.312 0.188
F 0.058 0.106 0.551
F 0.944 0.735 0.751
F 0.312 0.247 0.617
F 0.861 0.308 0.427
F 0.868 0.665 0.358
F 0.168 0.794 0.296
F 0.894 0.907 0.182
F 0.253 0.477 0.731
F 0.812 0.113 0.780
F 0.087 0.241 0.852
F 0.440 0.358 0.110
F 0.204 0.089 0.082
F 0.513 0.560 0.479
F 0.361 0.511 0.301
F 0.203 0.873 0.987
F 0.399 0.072 0.813
F 0.592 0.818 0.851
F 0.833 0.810 0.974
F 0.594 0.612 0.052
F 0.578 0.316 0.689
F 0.575 0.094 0.046
F 0.523 0.767 0.257
F 0.836 0.230 0.117
F 0.361 0.303 0.925
F 0.332 0.676 0.842
F 0.457 0.893 0.650
F 0.133 0.958 0.783
F 0.781 0.469 0.225
F 0.343 0.105 0.274
F 0.606 0.233 0.344
Ce has 7 or 8 F at 2.30–2.55 Å; V has 6 F at 1.67–2.08 Å; Sb has 6 F at 1.84–1.98 Å.
Volume 14.21 Å³/atom. Energy +5.5 meV/atom.
By those neighbours, no two Ce share an anion; the V polyhedra share corners with one another and form chains; no two Sb share an anion. All the bonds between cations and anions together form sheets.

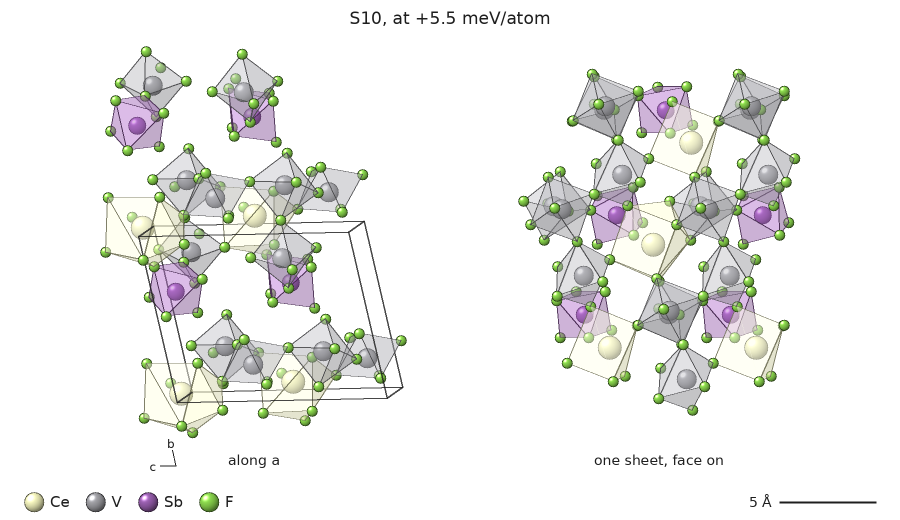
S10, at +5.5 meV/atom, seen along a (left) and as one sheet, face on (right), with its conventional cell outlined. Polyhedra are drawn round Ce, V and Sb.

S11, with 50 atoms in the cell that was calculated:
P1; a 5.352, b 10.781, c 13.392, α 78.8, β 79.5, γ 77.0
Ce 0.464 0.596 0.439
Ce 0.953 0.105 0.946
V 0.351 0.072 0.185
V 0.866 0.888 0.336
V 0.053 0.305 0.518
V 0.877 0.567 0.677
V 0.384 0.391 0.835
V 0.559 0.814 0.021
Sb 0.980 0.006 0.697
Sb 0.765 0.503 0.187
F 0.606 0.791 0.372
F 0.144 0.990 0.296
F 0.095 0.852 0.779
F 0.233 0.971 0.586
F 0.353 0.952 0.951
F 0.459 0.907 0.144
F 0.878 0.176 0.618
F 0.732 0.061 0.810
F 0.721 0.957 0.650
F 0.630 0.026 0.262
F 0.092 0.750 0.401
F 0.179 0.086 0.761
F 0.565 0.524 0.751
F 0.772 0.967 0.439
F 0.330 0.234 0.570
F 0.063 0.228 0.418
F 0.201 0.441 0.444
F 0.264 0.217 0.223
F 0.968 0.836 0.218
F 0.051 0.486 0.790
F 0.219 0.259 0.910
F 0.190 0.594 0.597
F 0.735 0.342 0.262
F 0.111 0.460 0.135
F 0.718 0.398 0.494
F 0.956 0.402 0.638
F 0.306 0.739 0.073
F 0.431 0.573 0.255
F 0.643 0.473 0.075
F 0.716 0.624 0.559
F 0.696 0.298 0.878
F 0.857 0.554 0.303
F 0.570 0.129 0.068
F 0.308 0.486 0.929
F 0.702 0.742 0.916
F 0.770 0.678 0.116
F 0.832 0.905 0.000
F 0.804 0.712 0.715
F 0.440 0.325 0.723
F 0.086 0.101 0.105
Ce has 8 F at 2.32–2.57 Å; V has 6 F at 1.68–2.02 Å; Sb has 6 F at 1.84–1.95 Å.
Volume 14.62 Å³/atom. Energy +5.7 meV/atom.
By those neighbours, no two Ce share an anion; the V polyhedra share corners with one another and form chains; no two Sb share an anion. All the bonds between cations and anions together form sheets.

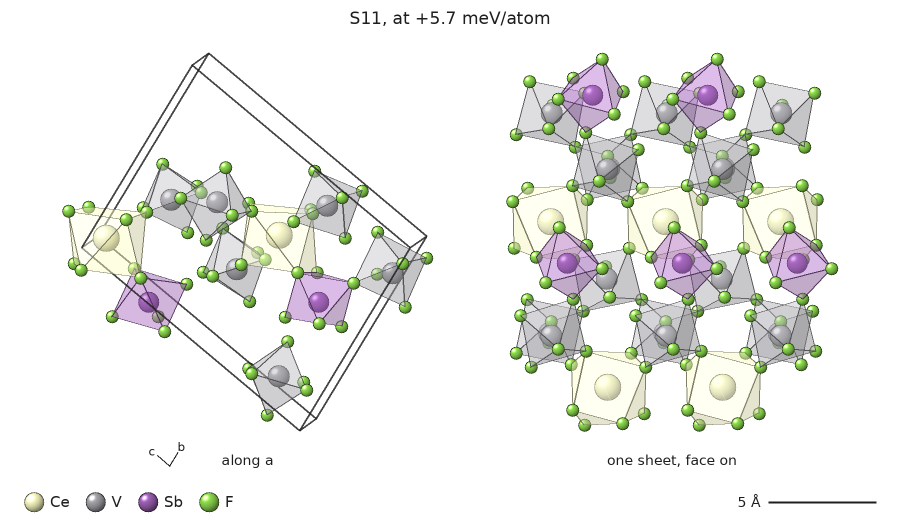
S11, at +5.7 meV/atom, seen along a (left) and as one sheet, face on (right), with its conventional cell outlined. Polyhedra are drawn round Ce, V and Sb.

S12, with 50 atoms in the cell that was calculated:
P1; a 5.503, b 9.758, c 13.496, α 81.0, β 82.1, γ 79.7
Ce 0.431 0.636 0.488
Ce 0.948 0.064 0.969
V 0.398 0.113 0.171
V 0.901 0.910 0.331
V 0.018 0.320 0.522
V 0.868 0.562 0.717
V 0.389 0.351 0.844
V 0.502 0.816 0.009
Sb 0.215 0.962 0.675
Sb 0.684 0.502 0.201
F 0.680 0.803 0.407
F 0.169 0.001 0.243
F 0.228 0.793 0.760
F 0.400 0.869 0.569
F 0.377 0.957 0.916
F 0.563 0.956 0.091
F 0.761 0.244 0.565
F 0.010 0.052 0.780
F 0.936 0.946 0.619
F 0.616 0.033 0.265
F 0.151 0.797 0.397
F 0.494 0.005 0.716
F 0.067 0.643 0.608
F 0.865 0.043 0.404
F 0.132 0.266 0.408
F 0.212 0.145 0.591
F 0.291 0.420 0.508
F 0.261 0.258 0.220
F 0.914 0.819 0.231
F 0.603 0.597 0.640
F 0.128 0.250 0.874
F 0.678 0.456 0.816
F 0.695 0.325 0.275
F 0.884 0.444 0.089
F 0.823 0.484 0.470
F 0.966 0.394 0.657
F 0.187 0.851 0.070
F 0.480 0.585 0.312
F 0.397 0.496 0.146
F 0.147 0.510 0.789
F 0.609 0.195 0.894
F 0.947 0.543 0.256
F 0.662 0.186 0.093
F 0.332 0.423 0.955
F 0.498 0.672 0.956
F 0.644 0.696 0.126
F 0.816 0.851 0.950
F 0.772 0.711 0.769
F 0.457 0.318 0.721
F 0.200 0.147 0.066
Ce has 8 or 9 F at 2.32–2.76 Å; V has 6 F at 1.66–2.03 Å; Sb has 6 F at 1.84–1.99 Å.
Volume 14.00 Å³/atom. Energy +6.5 meV/atom.
By those neighbours, no two Ce share an anion; the V polyhedra share corners with one another and form chains; no two Sb share an anion. All the bonds between cations and anions together form a three-dimensional network.

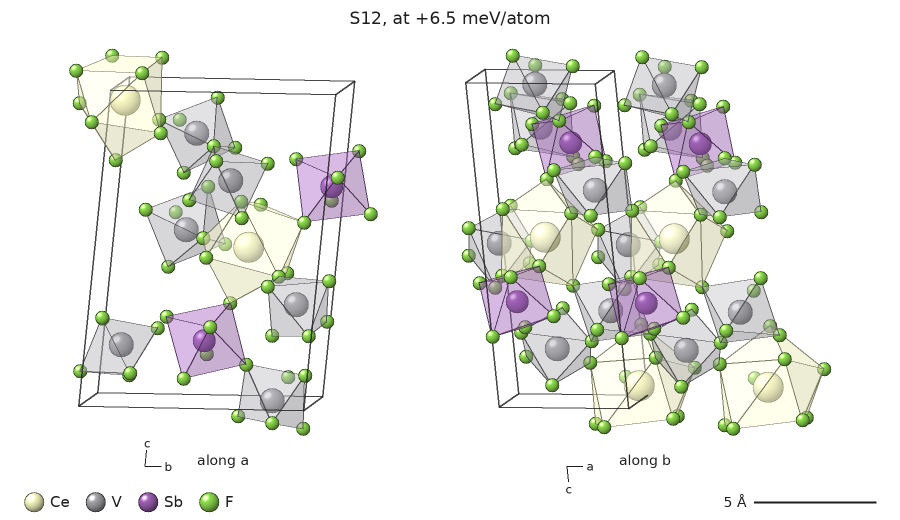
S12, at +6.5 meV/atom, seen along a (left) and along b (right), with its conventional cell outlined. Polyhedra are drawn round Ce, V and Sb.

S13, with 50 atoms in the cell that was calculated:
P1; a 5.326, b 10.037, c 13.414, α 79.7, β 81.1, γ 81.8
Ce 0.435 0.592 0.439
Ce 0.968 0.143 0.951
V 0.376 0.095 0.190
V 0.874 0.897 0.335
V 0.970 0.275 0.532
V 0.863 0.566 0.673
V 0.341 0.414 0.852
V 0.536 0.833 0.022
Sb 0.221 0.960 0.692
Sb 0.758 0.501 0.188
F 0.593 0.798 0.370
F 0.172 0.000 0.300
F 0.199 0.796 0.779
F 0.437 0.887 0.588
F 0.349 0.983 0.955
F 0.462 0.922 0.147
F 0.733 0.203 0.617
F 0.993 0.053 0.792
F 0.943 0.944 0.630
F 0.658 0.047 0.265
F 0.080 0.747 0.397
F 0.486 0.004 0.749
F 0.167 0.614 0.600
F 0.800 0.977 0.440
F 0.061 0.190 0.432
F 0.221 0.146 0.609
F 0.207 0.402 0.473
F 0.302 0.245 0.233
F 0.958 0.846 0.217
F 0.717 0.616 0.554
F 0.136 0.342 0.969
F 0.545 0.486 0.730
F 0.773 0.326 0.261
F 0.094 0.487 0.128
F 0.721 0.394 0.471
F 0.960 0.390 0.643
F 0.269 0.753 0.068
F 0.425 0.546 0.261
F 0.626 0.453 0.081
F 0.033 0.502 0.793
F 0.639 0.310 0.888
F 0.846 0.569 0.300
F 0.593 0.159 0.075
F 0.359 0.553 0.905
F 0.671 0.762 0.917
F 0.724 0.688 0.116
F 0.822 0.932 0.001
F 0.741 0.708 0.722
F 0.265 0.265 0.807
F 0.108 0.118 0.113
Ce has 8 F at 2.31–2.66 Å; V has 6 F at 1.68–2.03 Å; Sb has 6 F at 1.84–1.99 Å.
Volume 13.84 Å³/atom. Energy +6.6 meV/atom.
By those neighbours, no two Ce share an anion; the V polyhedra share corners with one another and form chains; no two Sb share an anion. All the bonds between cations and anions together form sheets.

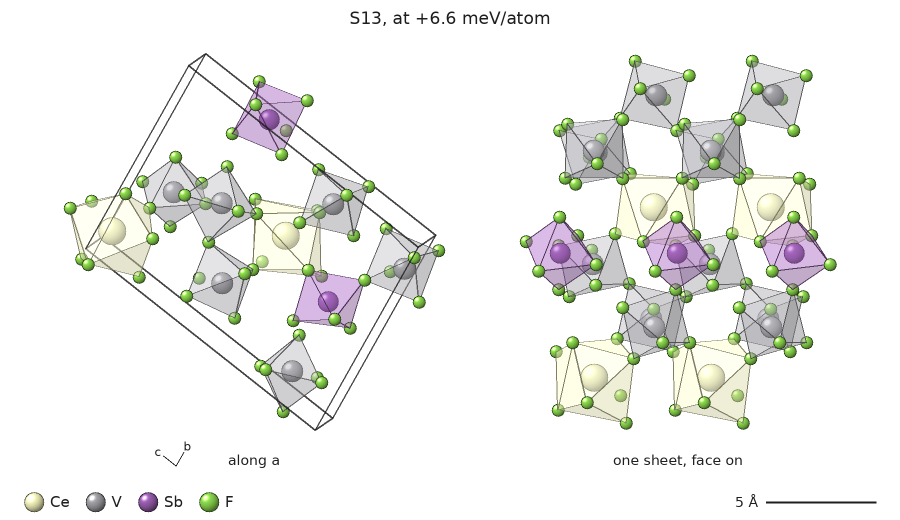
S13, at +6.6 meV/atom, seen along a (left) and as one sheet, face on (right), with its conventional cell outlined. Polyhedra are drawn round Ce, V and Sb.

S14, with 50 atoms in the cell that was calculated:
P1; a 5.710, b 7.511, c 17.613, α 95.0, β 94.5, γ 112.0
Ce 0.166 0.035 0.955
Ce 0.067 0.585 0.455
V 0.476 0.712 0.846
V 0.841 0.416 0.892
V 0.460 0.302 0.566
V 0.365 0.242 0.346
V 0.732 0.948 0.392
V 0.649 0.919 0.119
Sb 0.041 0.915 0.657
Sb 0.034 0.648 0.196
F 0.730 0.231 0.820
F 0.973 0.655 0.946
F 0.969 0.716 0.718
F 0.943 0.075 0.722
F 0.758 0.469 0.537
F 0.488 0.694 0.945
F 0.572 0.121 0.566
F 0.162 0.782 0.581
F 0.375 0.037 0.702
F 0.135 0.520 0.835
F 0.566 0.299 0.948
F 0.726 0.812 0.598
F 0.343 0.907 0.864
F 0.622 0.519 0.836
F 0.514 0.415 0.658
F 0.128 0.118 0.587
F 0.290 0.458 0.533
F 0.468 0.722 0.750
F 0.031 0.300 0.947
F 0.811 0.907 0.868
F 0.623 0.762 0.318
F 0.860 0.179 0.448
F 0.707 0.476 0.200
F 0.907 0.854 0.190
F 0.897 0.989 0.054
F 0.364 0.202 0.450
F 0.522 0.674 0.093
F 0.189 0.474 0.200
F 0.090 0.711 0.303
F 0.021 0.058 0.335
F 0.462 0.833 0.446
F 0.994 0.619 0.089
F 0.239 0.431 0.366
F 0.517 0.054 0.337
F 0.767 0.127 0.182
F 0.363 0.853 0.191
F 0.436 0.988 0.055
F 0.337 0.223 0.249
F 0.922 0.839 0.446
F 0.689 0.429 0.369
Ce has 7 F at 2.28–2.63 Å; V has 6 F at 1.68–2.08 Å; Sb has 6 F at 1.84–1.99 Å.
Volume 13.85 Å³/atom. Energy +6.6 meV/atom.
By those neighbours, no two Ce share an anion; the V polyhedra share corners with one another and form isolated groups and chains; no two Sb share an anion. All the bonds between cations and anions together form sheets.

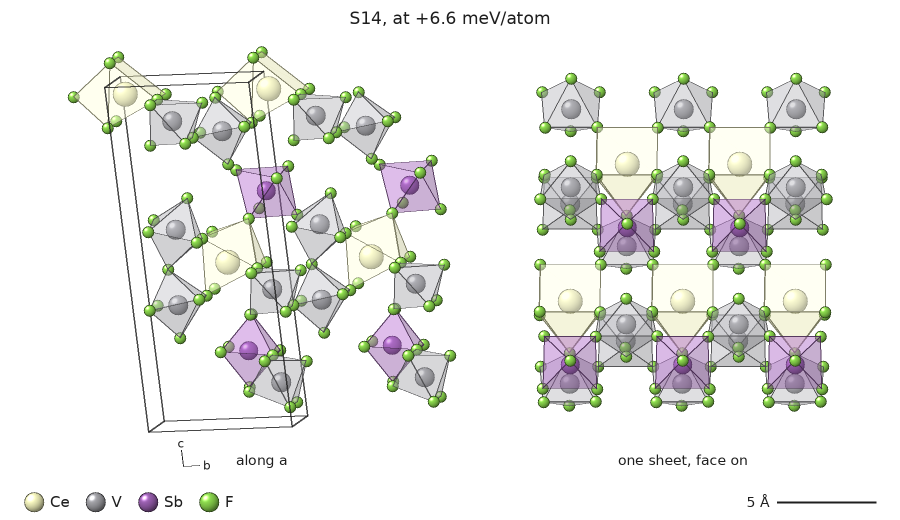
S14, at +6.6 meV/atom, seen along a (left) and as one sheet, face on (right), with its conventional cell outlined. Polyhedra are drawn round Ce, V and Sb.

S15, with 50 atoms in the cell that was calculated:
P1; a 5.681, b 9.604, c 13.210, α 89.0, β 84.0, γ 80.4
Ce 0.403 0.623 0.482
Ce 0.920 0.145 0.971
V 0.338 0.050 0.197
V 0.866 0.868 0.335
V 0.966 0.309 0.521
V 0.856 0.600 0.711
V 0.371 0.419 0.850
V 0.563 0.896 0.988
Sb 0.215 0.990 0.672
Sb 0.693 0.450 0.195
F 0.625 0.769 0.377
F 0.170 0.963 0.299
F 0.248 0.834 0.758
F 0.370 0.881 0.558
F 0.678 0.007 0.889
F 0.266 0.974 0.948
F 0.735 0.233 0.577
F 0.041 0.105 0.781
F 0.932 0.958 0.628
F 0.629 0.988 0.253
F 0.068 0.750 0.414
F 0.496 0.040 0.704
F 0.123 0.639 0.628
F 0.794 0.002 0.423
F 0.062 0.222 0.409
F 0.190 0.161 0.589
F 0.215 0.420 0.497
F 0.300 0.214 0.242
F 0.972 0.782 0.223
F 0.665 0.649 0.605
F 0.202 0.285 0.910
F 0.581 0.548 0.786
F 0.954 0.486 0.257
F 0.890 0.352 0.080
F 0.752 0.448 0.465
F 0.918 0.418 0.653
F 0.588 0.732 0.945
F 0.474 0.536 0.307
F 0.716 0.276 0.262
F 0.055 0.525 0.809
F 0.648 0.315 0.893
F 0.683 0.621 0.127
F 0.517 0.099 0.070
F 0.307 0.535 0.949
F 0.851 0.899 0.034
F 0.434 0.413 0.130
F 0.411 0.874 0.121
F 0.794 0.763 0.762
F 0.394 0.347 0.729
F 0.064 0.084 0.131
Ce has 8 or 9 F at 2.33–2.66 Å; V has 5 or 6 F at 1.66–2.09 Å, not counting any longer bonds; Sb has 6 F at 1.83–1.96 Å.
Volume 14.13 Å³/atom. Energy +6.7 meV/atom.
By those neighbours, no two Ce share an anion; the V polyhedra share corners with one another and form chains; no two Sb share an anion. All the bonds between cations and anions together form a three-dimensional network.

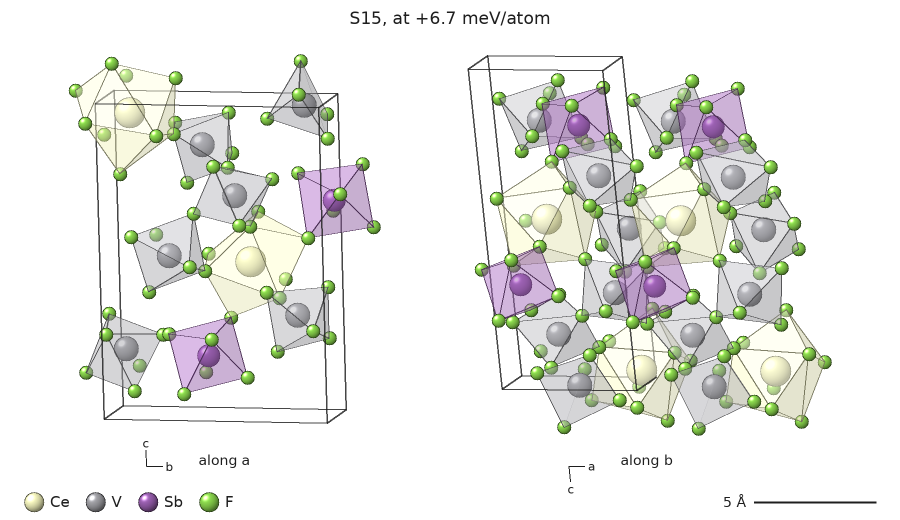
S15, at +6.7 meV/atom, seen along a (left) and along b (right), with its conventional cell outlined. Polyhedra are drawn round Ce, V and Sb.

S16, with 50 atoms in the cell that was calculated:
P1; a 5.391, b 10.149, c 13.579, α 81.5, β 79.4, γ 75.3
Ce 0.540 0.376 0.537
Ce 0.021 0.906 0.057
V 0.627 0.919 0.824
V 0.118 0.091 0.664
V 0.916 0.684 0.483
V 0.127 0.413 0.308
V 0.604 0.606 0.162
V 0.417 0.208 0.980
Sb 0.924 0.007 0.318
Sb 0.250 0.526 0.808
F 0.904 0.213 0.581
F 0.342 0.966 0.753
F 0.798 0.172 0.245
F 0.127 0.069 0.387
F 0.142 0.113 0.009
F 0.507 0.098 0.863
F 0.628 0.752 0.438
F 0.768 0.917 0.240
F 0.644 0.033 0.420
F 0.833 0.996 0.714
F 0.372 0.191 0.617
F 0.199 0.964 0.208
F 0.291 0.347 0.421
F 0.235 0.971 0.580
F 0.895 0.770 0.583
F 0.057 0.826 0.386
F 0.256 0.585 0.508
F 0.722 0.763 0.783
F 0.998 0.185 0.765
F 0.821 0.377 0.383
F 0.288 0.707 0.125
F 0.942 0.504 0.203
F 0.520 0.526 0.874
F 0.012 0.608 0.911
F 0.796 0.534 0.547
F 0.029 0.584 0.361
F 0.007 0.497 0.737
F 0.497 0.417 0.711
F 0.282 0.686 0.727
F 0.427 0.467 0.240
F 0.763 0.744 0.093
F 0.230 0.347 0.884
F 0.886 0.900 0.902
F 0.677 0.502 0.067
F 0.266 0.307 0.074
F 0.694 0.261 0.931
F 0.608 0.063 0.057
F 0.229 0.262 0.260
F 0.541 0.675 0.275
F 0.409 0.865 0.939
Ce has 7 or 8 F at 2.30–2.61 Å; V has 6 F at 1.68–2.01 Å; Sb has 6 F at 1.84–1.97 Å.
Volume 14.05 Å³/atom. Energy +6.7 meV/atom.
By those neighbours, no two Ce share an anion; the V polyhedra share corners with one another and form chains; no two Sb share an anion. All the bonds between cations and anions together form sheets.

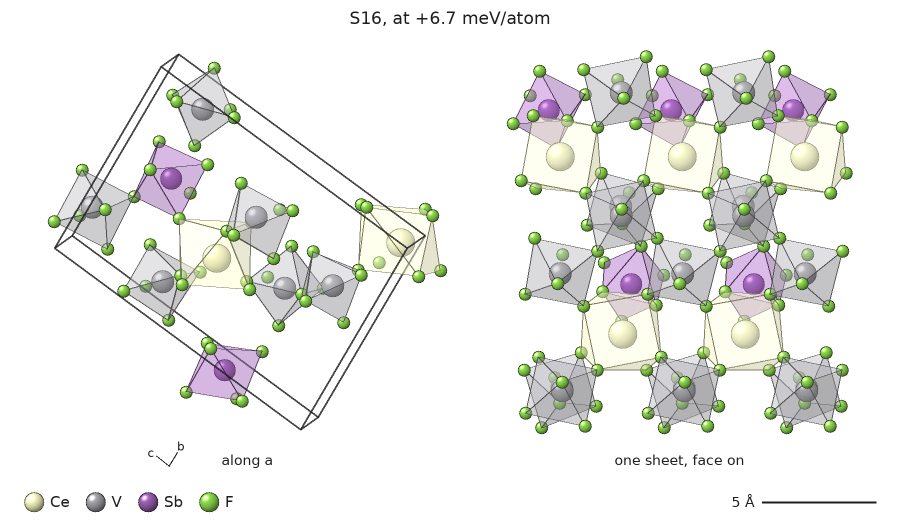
S16, at +6.7 meV/atom, seen along a (left) and as one sheet, face on (right), with its conventional cell outlined. Polyhedra are drawn round Ce, V and Sb.

S17, with 50 atoms in the cell that was calculated:
P1; a 5.409, b 10.107, c 13.739, α 81.2, β 78.7, γ 74.5
Ce 0.459 0.611 0.459
Ce 0.960 0.111 0.960
V 0.365 0.081 0.187
V 0.879 0.900 0.339
V 0.076 0.305 0.517
V 0.856 0.581 0.687
V 0.370 0.401 0.839
V 0.591 0.805 0.017
Sb 0.229 0.979 0.687
Sb 0.593 0.480 0.187
F 0.722 0.767 0.414
F 0.058 0.036 0.257
F 0.191 0.821 0.771
F 0.469 0.888 0.588
F 0.251 0.900 0.988
F 0.450 0.906 0.139
F 0.798 0.252 0.567
F 0.983 0.091 0.783
F 0.962 0.981 0.622
F 0.542 0.994 0.294
F 0.190 0.803 0.383
F 0.471 0.006 0.757
F 0.068 0.644 0.574
F 0.790 0.015 0.428
F 0.220 0.214 0.418
F 0.263 0.154 0.607
F 0.349 0.400 0.488
F 0.280 0.238 0.226
F 0.956 0.819 0.232
F 0.594 0.599 0.612
F 0.113 0.303 0.883
F 0.659 0.494 0.794
F 0.925 0.481 0.121
F 0.544 0.388 0.088
F 0.881 0.458 0.449
F 0.994 0.406 0.639
F 0.255 0.507 0.257
F 0.633 0.591 0.282
F 0.707 0.321 0.271
F 0.137 0.536 0.757
F 0.587 0.267 0.914
F 0.465 0.654 0.107
F 0.683 0.100 0.112
F 0.257 0.515 0.928
F 0.637 0.715 0.918
F 0.872 0.752 0.066
F 0.701 0.958 0.949
F 0.746 0.738 0.725
F 0.483 0.319 0.732
F 0.203 0.144 0.074
Ce has 7 F at 2.32–2.45 Å; V has 6 F at 1.68–2.01 Å; Sb has 6 F at 1.85–1.97 Å.
Volume 14.11 Å³/atom. Energy +7.0 meV/atom.
By those neighbours, no two Ce share an anion; the V polyhedra share corners with one another and form chains; no two Sb share an anion. All the bonds between cations and anions together form sheets.

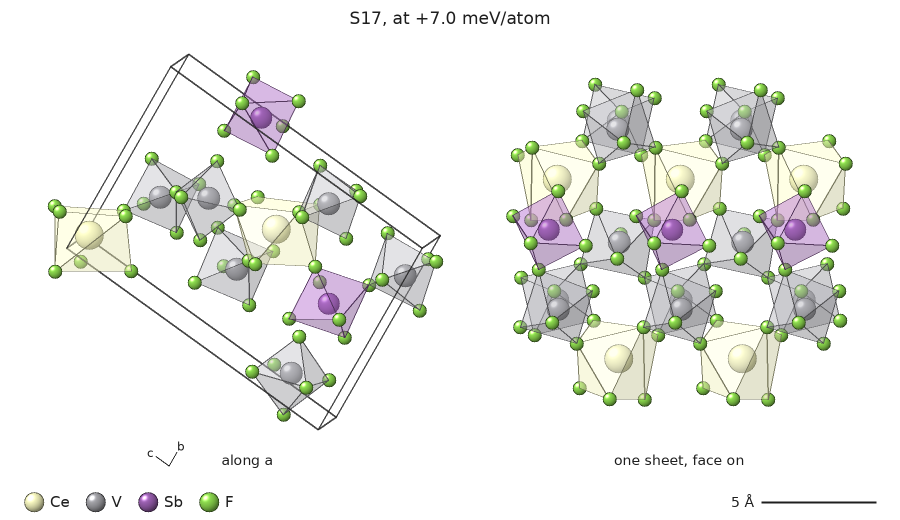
S17, at +7.0 meV/atom, seen along a (left) and as one sheet, face on (right), with its conventional cell outlined. Polyhedra are drawn round Ce, V and Sb.

S18, with 50 atoms in the cell that was calculated:
P1; a 8.257, b 8.610, c 11.215, α 93.3, β 110.6, γ 105.7
Ce 0.140 0.075 0.517
Ce 0.125 0.045 0.026
V 0.883 0.262 0.722
V 0.556 0.249 0.381
V 0.775 0.810 0.652
V 0.903 0.301 0.222
V 0.545 0.218 0.886
V 0.816 0.861 0.203
Sb 0.281 0.638 0.590
Sb 0.286 0.676 0.071
F 0.378 0.192 0.214
F 0.730 0.295 0.562
F 0.355 0.571 0.210
F 0.541 0.810 0.126
F 0.988 0.888 0.623
F 0.750 0.039 0.676
F 0.641 0.808 0.497
F 0.269 0.846 0.536
F 0.327 0.589 0.445
F 0.722 0.287 0.800
F 0.381 0.182 0.451
F 0.255 0.844 0.171
F 0.048 0.255 0.376
F 0.577 0.453 0.399
F 0.790 0.617 0.664
F 0.543 0.741 0.683
F 0.908 0.879 0.830
F 0.016 0.501 0.248
F 0.599 0.065 0.373
F 0.035 0.232 0.135
F 0.539 0.415 0.882
F 0.617 0.046 0.902
F 0.030 0.555 0.507
F 0.306 0.437 0.636
F 0.856 0.880 0.052
F 0.775 0.069 0.187
F 0.236 0.822 0.951
F 0.040 0.563 0.015
F 0.333 0.539 0.964
F 0.741 0.319 0.299
F 0.370 0.152 0.957
F 0.269 0.715 0.742
F 0.026 0.210 0.876
F 0.730 0.308 0.062
F 0.772 0.657 0.193
F 0.837 0.910 0.370
F 0.062 0.952 0.279
F 0.014 0.459 0.764
F 0.369 0.132 0.722
F 0.019 0.206 0.634
Ce has 8 F at 2.32–2.62 Å; V has 6 F at 1.68–2.05 Å; Sb has 6 F at 1.84–1.96 Å.
Volume 14.17 Å³/atom. Energy +7.0 meV/atom.
By those neighbours, no two Ce share an anion; the V polyhedra share corners with one another and form chains; no two Sb share an anion. All the bonds between cations and anions together form sheets.

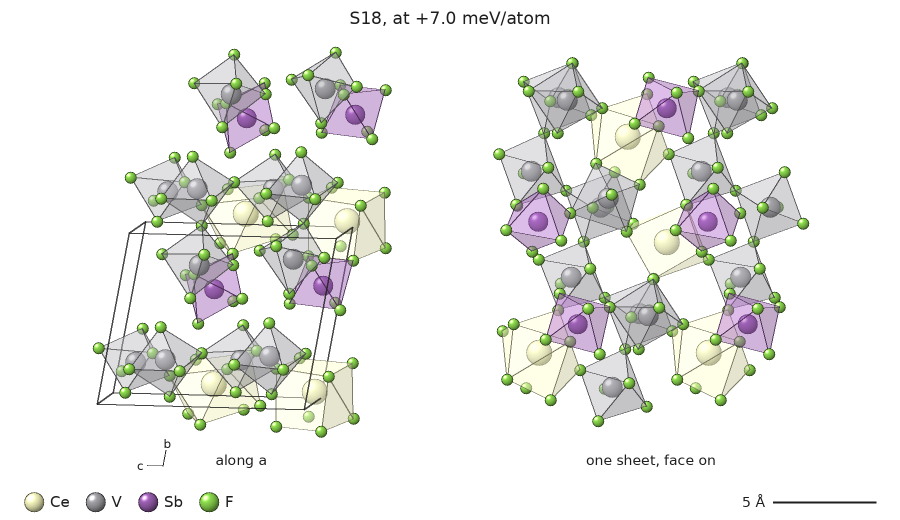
S18, at +7.0 meV/atom, seen along a (left) and as one sheet, face on (right), with its conventional cell outlined. Polyhedra are drawn round Ce, V and Sb.

S19, with 50 atoms in the cell that was calculated:
P1; a 5.429, b 11.323, c 11.436, α 82.5, β 88.5, γ 88.1
Ce 0.408 0.562 0.390
Ce 0.899 0.159 0.013
V 0.395 0.056 0.284
V 0.910 0.841 0.358
V 0.926 0.297 0.502
V 0.929 0.467 0.154
V 0.890 0.554 0.670
V 0.387 0.396 0.848
Sb 0.099 0.025 0.701
Sb 0.428 0.862 0.027
F 0.709 0.713 0.350
F 0.129 0.978 0.363
F 0.032 0.891 0.807
F 0.288 0.948 0.595
F 0.203 0.995 0.988
F 0.398 0.918 0.182
F 0.673 0.238 0.573
F 0.924 0.122 0.806
F 0.810 0.015 0.621
F 0.610 0.947 0.370
F 0.195 0.749 0.349
F 0.379 0.068 0.773
F 0.098 0.592 0.542
F 0.899 0.827 0.508
F 0.944 0.221 0.379
F 0.137 0.177 0.594
F 0.216 0.379 0.457
F 0.423 0.161 0.372
F 0.902 0.895 0.208
F 0.620 0.571 0.573
F 0.108 0.315 0.908
F 0.688 0.481 0.796
F 0.180 0.370 0.192
F 0.948 0.554 0.023
F 0.746 0.421 0.419
F 0.934 0.395 0.637
F 0.164 0.765 0.063
F 0.625 0.508 0.215
F 0.794 0.334 0.104
F 0.401 0.474 0.968
F 0.399 0.340 0.716
F 0.073 0.559 0.256
F 0.644 0.110 0.181
F 0.569 0.264 0.920
F 0.482 0.826 0.877
F 0.647 0.747 0.095
F 0.675 0.979 0.997
F 0.852 0.688 0.716
F 0.173 0.522 0.770
F 0.179 0.126 0.173
Ce has 8 F at 2.32–2.48 Å; V has 5 or 6 F at 1.67–2.07 Å, not counting any longer bonds; Sb has 6 F at 1.84–1.98 Å.
Volume 13.93 Å³/atom. Energy +7.5 meV/atom.
By those neighbours, no two Ce share an anion; the V polyhedra share corners with one another and form isolated groups and chains; no two Sb share an anion. All the bonds between cations and anions together form a three-dimensional network.

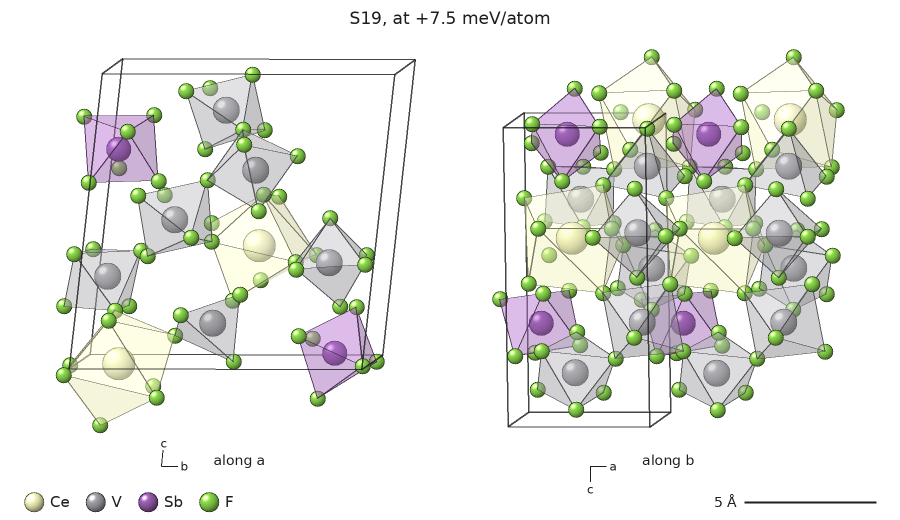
S19, at +7.5 meV/atom, seen along a (left) and along b (right), with its conventional cell outlined. Polyhedra are drawn round Ce, V and Sb.

S20, with 50 atoms in the cell that was calculated:
P1; a 7.612, b 9.279, c 10.985, α 78.5, β 73.0, γ 79.3
Ce 0.390 0.068 0.490
Ce 0.896 0.037 0.979
V 0.835 0.275 0.270
V 0.823 0.225 0.611
V 0.896 0.853 0.355
V 0.320 0.284 0.780
V 0.336 0.191 0.122
V 0.372 0.868 0.799
Sb 0.331 0.653 0.412
Sb 0.778 0.678 0.924
F 0.893 0.380 0.631
F 0.685 0.115 0.574
F 0.790 0.602 0.779
F 0.572 0.828 0.885
F 0.648 0.923 0.381
F 0.927 0.080 0.325
F 0.906 0.868 0.505
F 0.307 0.829 0.489
F 0.120 0.607 0.539
F 0.091 0.300 0.196
F 0.054 0.131 0.539
F 0.929 0.824 0.827
F 0.310 0.253 0.620
F 0.840 0.322 0.430
F 0.863 0.674 0.358
F 0.166 0.784 0.313
F 0.927 0.904 0.179
F 0.228 0.463 0.757
F 0.823 0.123 0.774
F 0.090 0.216 0.860
F 0.427 0.339 0.136
F 0.210 0.072 0.087
F 0.491 0.551 0.508
F 0.328 0.495 0.333
F 0.185 0.886 0.949
F 0.413 0.072 0.806
F 0.756 0.797 0.052
F 0.974 0.550 0.969
F 0.595 0.571 0.030
F 0.567 0.317 0.706
F 0.568 0.087 0.054
F 0.517 0.729 0.277
F 0.833 0.214 0.118
F 0.350 0.292 0.942
F 0.364 0.686 0.812
F 0.535 0.885 0.640
F 0.206 0.967 0.713
F 0.768 0.456 0.222
F 0.331 0.093 0.287
F 0.597 0.228 0.347
Ce has 8 F at 2.32–2.77 Å (uncounted ones from 2.79); V has 5 or 6 F at 1.67–2.04 Å (uncounted ones from 2.11); Sb has 6 F at 1.84–1.99 Å.
Volume 14.40 Å³/atom. Energy +7.5 meV/atom.
By those neighbours, no two Ce share an anion; the V polyhedra share corners with one another and form isolated groups and chains; no two Sb share an anion. All the bonds between cations and anions together form sheets.

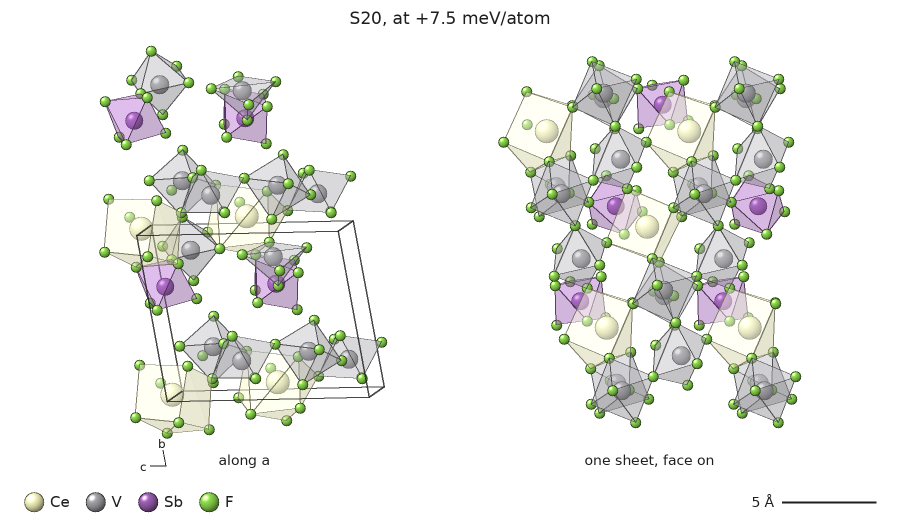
S20, at +7.5 meV/atom, seen along a (left) and as one sheet, face on (right), with its conventional cell outlined. Polyhedra are drawn round Ce, V and Sb.

S21, with 50 atoms in the cell that was calculated:
P1; a 5.448, b 9.866, c 13.650, α 83.9, β 81.0, γ 76.5
Ce 0.440 0.594 0.459
Ce 0.932 0.137 0.975
V 0.360 0.081 0.202
V 0.884 0.884 0.342
V 0.032 0.288 0.526
V 0.849 0.588 0.686
V 0.364 0.413 0.839
V 0.561 0.823 0.012
Sb 0.222 0.977 0.698
Sb 0.610 0.477 0.168
F 0.727 0.742 0.404
F 0.066 0.025 0.269
F 0.209 0.810 0.774
F 0.444 0.894 0.592
F 0.659 0.985 0.957
F 0.220 0.922 0.992
F 0.757 0.238 0.577
F 0.991 0.080 0.800
F 0.948 0.972 0.635
F 0.554 0.981 0.300
F 0.188 0.790 0.388
F 0.474 0.014 0.761
F 0.066 0.639 0.574
F 0.801 0.994 0.437
F 0.170 0.175 0.438
F 0.223 0.159 0.623
F 0.303 0.386 0.491
F 0.284 0.229 0.259
F 0.958 0.809 0.230
F 0.589 0.603 0.608
F 0.119 0.308 0.882
F 0.647 0.511 0.793
F 0.726 0.315 0.245
F 0.813 0.401 0.053
F 0.841 0.430 0.449
F 0.962 0.406 0.641
F 0.578 0.742 0.907
F 0.403 0.550 0.287
F 0.339 0.422 0.131
F 0.124 0.543 0.759
F 0.580 0.287 0.915
F 0.852 0.562 0.199
F 0.657 0.118 0.125
F 0.260 0.533 0.928
F 0.856 0.765 0.050
F 0.473 0.654 0.094
F 0.446 0.908 0.141
F 0.754 0.751 0.721
F 0.467 0.327 0.732
F 0.188 0.154 0.094
Ce has 7 F at 2.32–2.49 Å; V has 6 F at 1.67–2.02 Å; Sb has 6 F at 1.84–1.97 Å.
Volume 14.05 Å³/atom. Energy +7.7 meV/atom.

S22, with 50 atoms in the cell that was calculated:
P1; a 5.295, b 10.125, c 13.122, α 84.0, β 81.7, γ 82.3
Ce 0.391 0.654 0.451
Ce 0.954 0.133 0.949
V 0.356 0.111 0.190
V 0.847 0.934 0.338
V 0.209 0.269 0.516
V 0.847 0.531 0.678
V 0.326 0.394 0.854
V 0.519 0.832 0.023
Sb 0.159 0.929 0.682
Sb 0.707 0.526 0.200
F 0.558 0.844 0.368
F 0.153 0.029 0.303
F 0.179 0.781 0.777
F 0.370 0.836 0.575
F 0.339 0.972 0.949
F 0.441 0.935 0.147
F 0.979 0.367 0.639
F 0.944 0.031 0.785
F 0.880 0.880 0.633
F 0.652 0.072 0.259
F 0.029 0.789 0.413
F 0.437 0.994 0.721
F 0.136 0.603 0.614
F 0.788 0.019 0.447
F 0.911 0.288 0.473
F 0.119 0.087 0.587
F 0.386 0.185 0.415
F 0.268 0.265 0.228
F 0.955 0.856 0.227
F 0.712 0.574 0.553
F 0.124 0.333 0.974
F 0.534 0.445 0.729
F 0.703 0.359 0.272
F 0.047 0.500 0.145
F 0.288 0.438 0.457
F 0.432 0.257 0.601
F 0.248 0.758 0.067
F 0.375 0.592 0.268
F 0.579 0.471 0.089
F 0.013 0.479 0.800
F 0.624 0.292 0.889
F 0.794 0.593 0.320
F 0.572 0.164 0.073
F 0.355 0.537 0.905
F 0.666 0.748 0.920
F 0.698 0.703 0.125
F 0.808 0.930 0.003
F 0.691 0.668 0.733
F 0.238 0.242 0.809
F 0.087 0.119 0.113
Ce has 8 F at 2.28–2.58 Å; V has 5 or 6 F at 1.68–2.06 Å (uncounted ones from 2.13); Sb has 6 F at 1.84–1.95 Å.
Volume 13.74 Å³/atom. Energy +7.9 meV/atom.

The lowest state's formation energy from the elements is -2.969 eV per atom. It lies at +2.5 meV/atom against the lowest mixture of the competing phases that were tried.
